# Molecular dynamics: survival, melting and thermal motion: BaZn3Au5, polymorph S248

BaZn3Au5 is treated as an alloy, with no charges.

Classical molecular dynamics in a learned interatomic potential, by velocity Verlet with stochastic rescaling of the velocities and of the cell, which sample the constant-temperature, constant-pressure ensemble. It asks whether the structure survives heat, where it melts, and how its atoms move. The nuclei are classical, which overstates the heat capacity and the expansion of light or stiffly bound atoms near room temperature, and understates their motion. The potential has no explicit electrons. The runs last tens of picoseconds in small boxes, so surviving them shows that nothing happens quickly, and says nothing of slow decomposition.

## The box

Relaxed again in the learned potential, the cell has 18 atoms, with a = 5.461, b = 7.320 and c = 9.184 Å, α = 80.6°, β = 82.2° and γ = 86.2°. Its volume is 19.917 Å³ per atom, 1.3% less than in r²SCAN+rVV10. This is the smallest cell with its shortest edges, and all directions below refer to it.

| Atom | Element | x | y | z |
| --- | --- | --- | --- | --- |
| 1 | Zn | 0.6486 | 0.6760 | 0.3941 |
| 2 | Zn | 0.0528 | 0.0589 | 0.1064 |
| 3 | Zn | 0.7552 | 0.9152 | 0.9089 |
| 4 | Zn | 0.2628 | 0.8909 | 0.8910 |
| 5 | Zn | 0.3209 | 0.4732 | 0.6417 |
| 6 | Zn | 0.5606 | 0.3077 | 0.4357 |
| 7 | Ba | 0.5008 | 0.3997 | 0.0150 |
| 8 | Ba | 0.0915 | 0.9793 | 0.5183 |
| 9 | Au | 0.6520 | 0.0312 | 0.3035 |
| 10 | Au | 0.2071 | 0.5529 | 0.3694 |
| 11 | Au | 0.8359 | 0.4538 | 0.6083 |
| 12 | Au | 0.9449 | 0.7062 | 0.1311 |
| 13 | Au | 0.9477 | 0.3354 | 0.2364 |
| 14 | Au | 0.5449 | 0.1419 | 0.7122 |
| 15 | Au | 0.0303 | 0.2182 | 0.8325 |
| 16 | Au | 0.4306 | 0.8221 | 0.1474 |
| 17 | Au | 0.0210 | 0.6176 | 0.8342 |
| 18 | Au | 0.5638 | 0.7613 | 0.6886 |

It was repeated 3×2×2 times, which gives 216 atoms and a box 14.4 Å wide at its narrowest. The time step was 3 fs, set by the lightest atom.

## Heating until it flows

Three independent runs began at 100 K and were heated at 20 K/ps at zero pressure, with the cell free to change size and shape. The first run's table has every element. Each row is a mean over 2 ps. An element's order is the projection of its 20 strongest Bragg amplitudes on those of the crystal at rest, Re Σ F(hkl) F₀(hkl)* / Σ |F₀(hkl)|². Vibration lowers it gently, and melting takes it to 0. Its move is the mean squared shift, in Å², of its atoms' mean positions since two rows before. The order counts as lost from where its mean over the atoms stays under 0.25, which sliding layers or turning groups can bring about too. The box flows from where every element's move stays over 1.5 Å².

| T (K) | Enthalpy (meV/atom) | V (Å³/atom) | Zn order | Ba order | Au order | Mean order | Zn move | Ba move | Au move |
| --- | --- | --- | --- | --- | --- | --- | --- | --- | --- |
| 120 | 0.0 | 20.012 | 0.98 | 0.99 | 0.98 | 0.98 | 0.00 | 0.00 | 0.00 |
| 160 | 9.9 | 20.030 | 0.98 | 0.99 | 0.97 | 0.98 | 0.00 | 0.00 | 0.00 |
| 199 | 20.7 | 20.078 | 0.97 | 0.99 | 0.97 | 0.97 | 0.00 | 0.00 | 0.00 |
| 239 | 33.0 | 20.109 | 0.96 | 0.98 | 0.97 | 0.97 | 0.00 | 0.00 | 0.00 |
| 279 | 40.4 | 20.167 | 0.96 | 0.98 | 0.96 | 0.96 | 0.00 | 0.00 | 0.00 |
| 319 | 52.5 | 20.230 | 0.95 | 0.97 | 0.95 | 0.96 | 0.00 | 0.00 | 0.00 |
| 358 | 62.8 | 20.249 | 0.94 | 0.97 | 0.94 | 0.95 | 0.00 | 0.00 | 0.00 |
| 398 | 74.2 | 20.235 | 0.94 | 0.97 | 0.94 | 0.94 | 0.00 | 0.00 | 0.00 |
| 438 | 90.8 | 20.389 | 0.93 | 0.96 | 0.93 | 0.93 | 0.01 | 0.01 | 0.01 |
| 478 | 93.6 | 20.411 | 0.92 | 0.96 | 0.91 | 0.92 | 0.01 | 0.01 | 0.01 |
| 518 | 110.7 | 20.429 | 0.91 | 0.95 | 0.90 | 0.91 | 0.01 | 0.01 | 0.01 |
| 557 | 120.6 | 20.389 | 0.90 | 0.94 | 0.89 | 0.90 | 0.01 | 0.01 | 0.02 |
| 597 | 127.1 | 20.407 | 0.90 | 0.94 | 0.88 | 0.89 | 0.02 | 0.01 | 0.02 |
| 637 | 144.6 | 20.539 | 0.89 | 0.94 | 0.89 | 0.89 | 0.02 | 0.02 | 0.02 |
| 677 | 157.9 | 20.576 | 0.88 | 0.93 | 0.85 | 0.87 | 0.03 | 0.03 | 0.03 |
| 716 | 158.9 | 20.543 | 0.85 | 0.93 | 0.85 | 0.86 | 0.03 | 0.02 | 0.03 |
| 756 | 168.8 | 20.583 | 0.86 | 0.93 | 0.85 | 0.86 | 0.03 | 0.03 | 0.04 |
| 796 | 191.0 | 20.760 | 0.84 | 0.92 | 0.84 | 0.85 | 0.05 | 0.04 | 0.04 |
| 836 | 203.7 | 20.661 | 0.82 | 0.92 | 0.82 | 0.83 | 0.06 | 0.04 | 0.05 |
| 876 | 215.7 | 20.906 | 0.80 | 0.91 | 0.79 | 0.81 | 0.05 | 0.03 | 0.05 |
| 915 | 228.5 | 20.891 | 0.79 | 0.90 | 0.78 | 0.80 | 0.06 | 0.03 | 0.05 |
| 955 | 236.7 | 20.853 | 0.78 | 0.90 | 0.79 | 0.80 | 0.06 | 0.04 | 0.05 |
| 995 | 237.8 | 20.881 | 0.78 | 0.91 | 0.78 | 0.79 | 0.07 | 0.05 | 0.05 |
| 1035 | 248.2 | 21.019 | 0.79 | 0.89 | 0.78 | 0.80 | 0.07 | 0.04 | 0.06 |
| 1074 | 269.3 | 21.089 | 0.77 | 0.88 | 0.76 | 0.78 | 0.10 | 0.08 | 0.10 |
| 1114 | 306.2 | 21.202 | 0.66 | 0.86 | 0.66 | 0.69 | 0.20 | 0.15 | 0.21 |
| 1154 | 318.4 | 21.249 | 0.63 | 0.84 | 0.62 | 0.65 | 0.25 | 0.11 | 0.34 |
| 1194 | 318.4 | 21.207 | 0.66 | 0.85 | 0.64 | 0.67 | 0.44 | 0.19 | 0.50 |
| 1234 | 354.2 | 21.510 | 0.57 | 0.82 | 0.57 | 0.60 | 0.43 | 0.16 | 0.68 |
| 1273 | 377.8 | 21.696 | 0.43 | 0.80 | 0.46 | 0.49 | 0.93 | 0.24 | 0.97 |
| 1313 | 411.4 | 21.721 | 0.31 | 0.70 | 0.31 | 0.35 | 1.67 | 0.42 | 1.53 |
| 1353 | 452.2 | 21.844 | 0.21 | 0.61 | 0.20 | 0.25 | 2.34 | 0.54 | 2.65 |
| 1393 | 455.4 | 22.117 | 0.05 | 0.31 | 0.06 | 0.09 | 5.51 | 2.20 | 5.39 |
| 1433 | 475.2 | 22.095 | 0.01 | 0.15 | 0.03 | 0.04 | 5.84 | 3.85 | 6.59 |
| 1472 | 482.3 | 22.031 | 0.00 | 0.11 | 0.01 | 0.02 | 6.11 | 3.27 | 5.25 |
| 1512 | 503.5 | 22.294 | 0.03 | 0.07 | 0.00 | 0.02 | 7.34 | 2.93 | 5.70 |
| 1552 | 545.5 | 22.614 | 0.01 | 0.07 | 0.02 | 0.02 | 6.96 | 3.68 | 6.99 |
| 1592 | 560.9 | 22.996 | 0.00 | 0.02 | 0.03 | 0.02 | 7.86 | 5.78 | 8.09 |

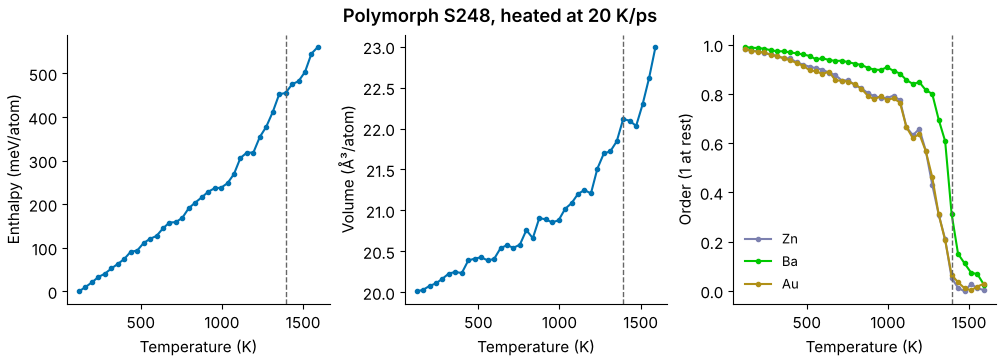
The enthalpy (from the first point), volume and each element's order as polymorph S248 is heated at 20 K/ps in the learned potential. The dashed line, at 1393 K, is where the order's mean over the atoms falls under 0.25 for good.

Heated at 20 K/ps, the crystal lost its order at about 1393 K and flowed from there. A perfect crystal with no surface superheats at this rate, so it would melt below where it flowed.

Another run, with the order's mean over the atoms, and the least move among the elements:

| T (K) | Enthalpy (meV/atom) | V (Å³/atom) | Mean order | Move |
| --- | --- | --- | --- | --- |
| 120 | 0.0 | 20.004 | 0.98 | 0.00 |
| 160 | 11.7 | 20.076 | 0.98 | 0.00 |
| 199 | 20.4 | 20.087 | 0.97 | 0.00 |
| 239 | 33.1 | 20.147 | 0.97 | 0.00 |
| 279 | 42.4 | 20.182 | 0.96 | 0.00 |
| 319 | 48.4 | 20.140 | 0.96 | 0.00 |
| 358 | 63.5 | 20.255 | 0.95 | 0.00 |
| 398 | 72.5 | 20.245 | 0.95 | 0.00 |
| 438 | 84.2 | 20.329 | 0.93 | 0.00 |
| 478 | 95.4 | 20.304 | 0.92 | 0.01 |
| 518 | 114.5 | 20.439 | 0.91 | 0.01 |
| 557 | 122.7 | 20.396 | 0.90 | 0.01 |
| 597 | 129.7 | 20.519 | 0.89 | 0.02 |
| 637 | 145.4 | 20.538 | 0.87 | 0.02 |
| 677 | 156.6 | 20.659 | 0.88 | 0.02 |
| 716 | 159.4 | 20.488 | 0.88 | 0.02 |
| 756 | 176.9 | 20.548 | 0.85 | 0.03 |
| 796 | 180.4 | 20.690 | 0.85 | 0.02 |
| 836 | 197.0 | 20.774 | 0.82 | 0.03 |
| 876 | 209.5 | 20.818 | 0.82 | 0.05 |
| 915 | 231.5 | 20.864 | 0.79 | 0.06 |
| 955 | 244.8 | 20.964 | 0.76 | 0.08 |
| 995 | 256.1 | 20.987 | 0.74 | 0.04 |
| 1035 | 250.6 | 20.909 | 0.77 | 0.06 |
| 1074 | 285.5 | 21.086 | 0.73 | 0.06 |
| 1114 | 300.3 | 21.151 | 0.65 | 0.16 |
| 1154 | 316.1 | 21.153 | 0.67 | 0.10 |
| 1194 | 342.5 | 21.262 | 0.59 | 0.29 |
| 1234 | 351.6 | 21.309 | 0.53 | 0.26 |
| 1273 | 375.3 | 21.439 | 0.45 | 0.45 |
| 1313 | 409.1 | 21.420 | 0.35 | 0.66 |
| 1353 | 432.1 | 21.792 | 0.20 | 1.54 |
| 1393 | 472.8 | 22.118 | 0.10 | 2.13 |
| 1433 | 480.2 | 22.037 | 0.03 | 3.82 |
| 1472 | 516.0 | 22.381 | 0.02 | 4.19 |
| 1512 | 523.6 | 22.474 | 0.01 | 4.65 |
| 1552 | 512.9 | 22.102 | 0.00 | 5.84 |
| 1592 | 561.4 | 22.889 | -0.02 | 4.61 |

Another run, with the order's mean over the atoms, and the least move among the elements:

| T (K) | Enthalpy (meV/atom) | V (Å³/atom) | Mean order | Move |
| --- | --- | --- | --- | --- |
| 120 | 0.0 | 20.044 | 0.98 | 0.00 |
| 160 | 9.5 | 20.076 | 0.98 | 0.00 |
| 199 | 20.7 | 20.125 | 0.97 | 0.00 |
| 239 | 29.8 | 20.129 | 0.97 | 0.00 |
| 279 | 42.1 | 20.165 | 0.96 | 0.00 |
| 319 | 53.6 | 20.268 | 0.95 | 0.00 |
| 358 | 64.1 | 20.288 | 0.93 | 0.01 |
| 398 | 71.9 | 20.297 | 0.94 | 0.00 |
| 438 | 83.3 | 20.299 | 0.94 | 0.01 |
| 478 | 95.2 | 20.343 | 0.92 | 0.01 |
| 518 | 107.1 | 20.421 | 0.92 | 0.00 |
| 557 | 118.7 | 20.415 | 0.89 | 0.02 |
| 597 | 128.5 | 20.457 | 0.89 | 0.01 |
| 637 | 147.4 | 20.471 | 0.88 | 0.02 |
| 677 | 152.0 | 20.580 | 0.89 | 0.01 |
| 716 | 155.3 | 20.596 | 0.88 | 0.01 |
| 756 | 177.9 | 20.694 | 0.85 | 0.01 |
| 796 | 189.5 | 20.614 | 0.84 | 0.02 |
| 836 | 203.1 | 20.728 | 0.83 | 0.03 |
| 876 | 218.8 | 20.752 | 0.82 | 0.05 |
| 915 | 225.5 | 20.864 | 0.82 | 0.05 |
| 955 | 234.8 | 20.918 | 0.78 | 0.07 |
| 995 | 250.1 | 20.940 | 0.78 | 0.05 |
| 1035 | 268.3 | 21.068 | 0.75 | 0.10 |
| 1074 | 271.9 | 20.952 | 0.75 | 0.07 |
| 1114 | 288.8 | 21.182 | 0.72 | 0.05 |
| 1154 | 288.7 | 21.193 | 0.73 | 0.09 |
| 1194 | 303.6 | 21.120 | 0.71 | 0.10 |
| 1234 | 328.8 | 21.231 | 0.66 | 0.11 |
| 1273 | 337.7 | 21.401 | 0.66 | 0.10 |
| 1313 | 387.1 | 21.652 | 0.49 | 0.36 |
| 1353 | 407.7 | 21.581 | 0.33 | 0.49 |
| 1393 | 450.2 | 21.770 | 0.22 | 0.85 |
| 1433 | 459.2 | 21.966 | 0.11 | 1.85 |
| 1472 | 514.8 | 22.402 | 0.03 | 2.75 |
| 1512 | 516.3 | 22.469 | 0.02 | 4.75 |
| 1552 | 554.7 | 22.408 | 0.00 | 3.75 |
| 1592 | 523.9 | 22.409 | 0.01 | 4.70 |
| 1631 | 562.5 | 22.647 | 0.01 | 5.42 |

Read in the same way, the runs give:

| Run | Order lost (K) | Flows (K) |
| --- | --- | --- |
| 1 | 1393 | 1393 |
| 2 | 1353 | 1353 |
| 3 | 1393 | 1433 |

Over 3 independent heating runs the order was lost at 1379 ± 20 K. That error is the runs' scatter, and leaves out the potential's own. It is the standard error of the mean, or half the step between rows if that is larger.

## The crystal beside its own melt

A second copy of the box was melted, and cooled to 990 K. That melt and the crystal were each followed there for 8 ps at zero pressure. The enthalpy is from the crystal at rest. Errors are from five blocks, and are doubled, since blocks so short are correlated.

|  | Enthalpy (meV/atom) | V (Å³/atom) |
| --- | --- | --- |
| Crystal | 288.2 ± 4.8 | 21.010 ± 0.125 |
| Melt | 363.1 ± 5.5 | 21.204 ± 0.076 |

So the heat of melting at that temperature is 363.1 − 288.2 = 75 ± 7 meV per atom, and the volume changes by 21.204/21.010 − 1 = 1%. A melt that is thick at that temperature may not have had time to settle, which those errors leave out.

A surface takes away the barrier to melting, so such a melt was stacked on a slab of the crystal 36.5 Å thick, cut across the c axis where that leaves the least dipole. That gave 648 atoms, 56.3 Å long, with two interfaces of 247 Å². Copies settled for 4 ps at each temperature and then ran for 40 ps at zero pressure. Melting takes up heat and freezing gives it out, so the enthalpy shows which side grows. The table has it in meV per atom, from the mean of each run's first three values.

| Time (ps) | 800 K | 900 K | 1000 K | 1100 K | 1200 K | 1300 K |
| --- | --- | --- | --- | --- | --- | --- |
| 1 | -1.4 | 2.5 | -3.9 | -2.0 | -7.7 | -10.5 |
| 3 | 1.5 | 1.8 | 4.7 | 4.8 | 1.7 | 10.3 |
| 5 | -0.1 | -4.4 | -0.8 | -2.8 | 6.0 | 0.2 |
| 7 | -5.2 | -4.8 | -9.0 | 13.8 | 14.5 | 5.5 |
| 9 | -2.9 | -13.9 | -16.3 | 23.5 | 11.1 | 23.8 |
| 11 | 0.7 | -9.8 | -19.3 | 25.5 | 16.2 | 33.5 |
| 13 | -5.2 | -6.5 | -7.9 | 8.0 | 28.3 | 19.3 |
| 15 | -0.4 | -6.8 | -8.6 | 10.3 | 10.6 | 30.6 |
| 17 | -2.6 | 1.6 | -9.8 | 16.7 | 18.5 | 22.2 |
| 19 | -3.2 | -6.7 | -8.6 | 19.0 | 29.1 | 26.7 |
| 21 | -4.0 | -5.9 | -5.3 | 13.4 | 24.3 | 29.9 |
| 23 | -7.0 | -6.2 | -4.5 | 21.7 | 36.0 | 36.7 |
| 25 | -5.2 | -2.1 | -2.6 | 31.6 | 31.3 | 31.3 |
| 27 | -6.6 | -6.5 | -8.1 | 32.5 | 37.2 | 21.9 |
| 29 | -5.7 | -5.0 | -3.5 | 38.2 | 36.0 | 24.5 |
| 31 | -4.5 | -6.8 | -4.1 | 36.6 | 28.5 | 25.8 |
| 33 | -4.4 | 0.8 | 5.8 | 42.4 | 31.7 | 34.4 |
| 35 | -3.4 | 0.4 | -0.9 | 36.7 | 33.5 | 25.7 |
| 37 | -7.4 | -4.7 | -4.9 | 40.3 | 38.7 | 30.3 |
| 39 | -8.0 | -4.3 | -2.1 | 37.8 | 45.8 | 18.5 |

The mean of the last three values, over the heat of melting of 75 meV per atom, is the run's rise, which is about the share of the box that melted between those times. It misses what melted sooner, so it can be small in a hot run whose slab has gone. Its error is from the scatter between successive values, taken 1.6 times since they are correlated. The table also gives the share of each element's atoms in the slab that ended within 1.5 Å of where they began, and the share of the melt's atoms within 0.7 Å of the crystal's lattice, carried on beyond its faces, at the start and at the end. A run melts if its rise is over 6% and over twice its error. If instead no element kept 30% of its places, its slab counts as gone, by melting while it settled, provided that a colder run melted. Otherwise it has only left its places, as sliding would do too. It grows if half the melt ends on the lattice, or if the enthalpy fell by 6% and the share on the lattice rose by 10 points, since a cold melt also gives out heat by relaxing.

| T (K) | Rise (%) | Zn kept (%) | Ba kept (%) | Au kept (%) | Melt on the lattice (%) | Verdict |
| --- | --- | --- | --- | --- | --- | --- |
| 800 | -8 ± 3 | 88 | 96 | 89 | 5 to 7 | steady |
| 900 | -4 ± 6 | 72 | 83 | 74 | 5 to 5 | steady |
| 1000 | -4 ± 7 | 58 | 81 | 58 | 3 to 5 | steady |
| 1100 | 51 ± 9 | 14 | 27 | 12 | 5 to 3 | melts |
| 1200 | 52 ± 9 | 2 | 8 | 3 | 2 to 4 | melts |
| 1300 | 33 ± 12 | 1 | 0 | 2 | 3 to 3 | melts |

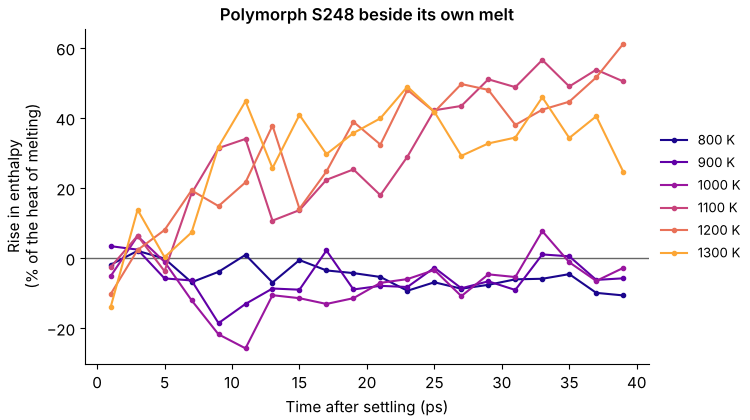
The enthalpy of a box of polymorph S248 and its melt against time, at 6 temperatures, from each run's start and as a share of the heat of melting. A rising line is melting, and a falling one is growth or a relaxing melt. A level line is a slab that neither melts nor grows, or one that has already gone.

Beside its own melt it melted from 1100 K, and at 1000 K did not clearly melt in 40 ps. It was never seen to grow, so the melting point may be well below 1100 K, and below runs in which the slab stood. A complex crystal grows far more slowly than it melts, and a slab this thin can melt a little below the bulk. This is melting to a liquid of the same composition, and a real sample may first split into other compounds, which takes longer than any of these runs.

## Runs at fixed temperatures

Independent runs began from the crystal at rest. Each settled for 10 ps and was measured for 20 ps at zero pressure, and then ran for 20 ps in its mean cell with a weak thermostat, so that the vibrations are undisturbed. The temperatures were chosen from the runs above. The enthalpy is measured from the crystal at rest, and errors are from five blocks.

| T set (K) | T found (K) | Enthalpy (meV/atom) | V (Å³/atom) | a (Å) | b (Å) | c (Å) | α (°) | β (°) | γ (°) |
| --- | --- | --- | --- | --- | --- | --- | --- | --- | --- |
| 300 | 294 | 77.8 ± 0.4 | 20.197 ± 0.003 | 5.494 ± 0.011 | 7.364 ± 0.007 | 9.215 ± 0.013 | 80.17 ± 0.09 | 82.11 ± 0.16 | 86.30 ± 0.12 |
| 475 | 484 | 130.5 ± 1.5 | 20.394 ± 0.007 | 5.494 ± 0.012 | 7.391 ± 0.010 | 9.271 ± 0.023 | 79.94 ± 0.16 | 82.41 ± 0.10 | 86.61 ± 0.13 |
| 650 | 649 | 177.0 ± 1.5 | 20.567 ± 0.015 | 5.530 ± 0.015 | 7.397 ± 0.006 | 9.287 ± 0.018 | 79.95 ± 0.25 | 82.29 ± 0.06 | 86.09 ± 0.21 |
| 825 | 835 | 234.3 ± 3.9 | 20.745 ± 0.036 | 5.567 ± 0.010 | 7.443 ± 0.003 | 9.238 ± 0.028 | 79.83 ± 0.51 | 82.57 ± 0.27 | 87.81 ± 0.28 |
| 1000 | 1001 | 292.8 ± 3.2 | 20.981 ± 0.031 | 5.609 ± 0.012 | 7.431 ± 0.014 | 9.314 ± 0.026 | 78.88 ± 0.32 | 82.63 ± 0.11 | 87.78 ± 0.20 |

A run that is still changing shows a drift. These are successive tenths of each measured stretch, as the enthalpy in meV per atom and V in Å³ per atom.

| Tenth | 300 K | 475 K | 650 K | 825 K | 1000 K |
| --- | --- | --- | --- | --- | --- |
| 1 | 76.7, 20.159 | 138.3, 20.451 | 181.2, 20.559 | 224.4, 20.599 | 294.3, 20.942 |
| 2 | 78.4, 20.233 | 133.0, 20.368 | 181.7, 20.535 | 221.5, 20.630 | 289.0, 20.839 |
| 3 | 77.5, 20.182 | 129.5, 20.415 | 172.1, 20.648 | 242.5, 20.761 | 299.5, 21.006 |
| 4 | 78.6, 20.205 | 127.3, 20.371 | 178.1, 20.589 | 243.8, 20.758 | 296.9, 21.071 |
| 5 | 79.2, 20.251 | 125.2, 20.365 | 182.8, 20.577 | 228.5, 20.688 | 290.7, 21.043 |
| 6 | 75.9, 20.163 | 130.6, 20.414 | 176.8, 20.578 | 231.3, 20.878 | 271.2, 21.054 |
| 7 | 78.4, 20.190 | 129.1, 20.363 | 173.9, 20.511 | 234.0, 20.701 | 283.2, 21.035 |
| 8 | 74.6, 20.189 | 135.4, 20.452 | 174.6, 20.549 | 231.1, 20.780 | 306.8, 20.961 |
| 9 | 78.9, 20.200 | 125.5, 20.354 | 168.6, 20.504 | 243.7, 20.831 | 301.8, 20.904 |
| 10 | 79.3, 20.199 | 131.0, 20.385 | 179.8, 20.619 | 241.9, 20.827 | 294.7, 20.955 |

Straight lines were put through the runs at 300, 475, 650 and 825 K. They take the two coldest runs, and further ones for as long as the framework stands, no element diffuses and the relaxed frame stays within 3 meV per atom of the coldest's (below). A line's slope is Σ (T − T̄) y / Σ (T − T̄)², where T is the temperature found and Σ (T − T̄)² = 159957 K². With y = ln V, the volume's expansion is 7.943/159957 = 50 ± 3 × 10⁻⁶/K. The same for a, b and c gives 26 ± 7, 18 ± 4 and 5 ± 10 × 10⁻⁶/K. With y the enthalpy in meV, the heat capacity is 46164/159957 = 0.2886 meV/K per atom, or 3.35 ± 0.08 k. The errors are from the blocks' errors, or from the points' scatter about the line where that is larger. These are means over that range with classical nuclei, and a classical harmonic crystal has exactly 3 k.

## Whether it survives

The last frame of each run was relaxed at 0 K, cell and all. A crystal that only vibrated returns to its starting energy, one that gathered defects ends above it, and an end below it is a lower structure or distortion that this box can hold. The framework counts as standing if the order's mean over the atoms is over 0.2 and some element's is over 0.3.

| T (K) | Zn order | Ba order | Au order | Mean order | Relaxed energy (meV/atom) | Relaxed V (Å³/atom) | Atoms off their sites |
| --- | --- | --- | --- | --- | --- | --- | --- |
| 300 | 0.96 | 0.98 | 0.96 | 0.96 | 0.0 | 19.917 | 0 |
| 475 | 0.92 | 0.96 | 0.91 | 0.92 | 0.0 | 19.916 | 0 |
| 650 | 0.88 | 0.94 | 0.87 | 0.88 | 0.0 | 19.917 | 0 |
| 825 | 0.83 | 0.91 | 0.82 | 0.83 | 0.0 | 19.915 | 0 |
| 1000 | 0.69 | 0.89 | 0.70 | 0.72 | 4.3 | 19.889 | 4 Zn, 4 Au |

The framework stood for 50 ps at 300, 475, 650, 825 and 1000 K. Relaxed at 0 K, the last frame from 300, 475, 650 and 825 K returned to the starting structure. That from 1000 K ended 4.3 meV per atom above the starting structure, with 8 atoms more than 0.7 Å from any starting site of their element. No element's own diffusion was resolved while the framework stood.

## Thermal motion

The atoms' paths were followed over the last 40 ps of each run.

The mean squared displacement of Zn, in Å²:

| Time (ps) | 300 K | 475 K | 650 K | 825 K | 1000 K |
| --- | --- | --- | --- | --- | --- |
| 0.05 | 0.025 | 0.040 | 0.055 | 0.070 | 0.086 |
| 0.10 | 0.061 | 0.099 | 0.138 | 0.178 | 0.224 |
| 0.15 | 0.071 | 0.119 | 0.172 | 0.228 | 0.301 |
| 0.26 | 0.080 | 0.134 | 0.202 | 0.275 | 0.385 |
| 0.46 | 0.099 | 0.166 | 0.252 | 0.347 | 0.484 |
| 0.77 | 0.091 | 0.161 | 0.255 | 0.371 | 0.536 |
| 1.33 | 0.078 | 0.148 | 0.236 | 0.371 | 0.550 |
| 2.29 | 0.087 | 0.149 | 0.231 | 0.368 | 0.569 |
| 3.98 | 0.087 | 0.149 | 0.235 | 0.377 | 0.592 |
| 6.02 | 0.084 | 0.146 | 0.234 | 0.386 | 0.621 |
| 8.01 | 0.086 | 0.149 | 0.235 | 0.376 | 0.590 |
| 10.00 | 0.081 | 0.150 | 0.245 | 0.376 | 0.616 |
| 11.98 | 0.084 | 0.147 | 0.237 | 0.386 | 0.627 |
| 13.97 | 0.083 | 0.140 | 0.251 | 0.368 | 0.643 |
| 16.01 | 0.085 | 0.148 | 0.238 | 0.359 | 0.612 |

The mean squared displacement of Ba, in Å²:

| Time (ps) | 300 K | 475 K | 650 K | 825 K | 1000 K |
| --- | --- | --- | --- | --- | --- |
| 0.05 | 0.014 | 0.022 | 0.030 | 0.038 | 0.045 |
| 0.10 | 0.046 | 0.073 | 0.102 | 0.126 | 0.149 |
| 0.15 | 0.080 | 0.126 | 0.177 | 0.218 | 0.255 |
| 0.26 | 0.102 | 0.164 | 0.232 | 0.292 | 0.345 |
| 0.46 | 0.087 | 0.142 | 0.210 | 0.288 | 0.366 |
| 0.77 | 0.098 | 0.162 | 0.241 | 0.329 | 0.404 |
| 1.33 | 0.078 | 0.146 | 0.216 | 0.319 | 0.395 |
| 2.29 | 0.089 | 0.145 | 0.212 | 0.317 | 0.401 |
| 3.98 | 0.086 | 0.144 | 0.217 | 0.320 | 0.414 |
| 6.02 | 0.085 | 0.141 | 0.216 | 0.323 | 0.423 |
| 8.01 | 0.085 | 0.140 | 0.224 | 0.314 | 0.420 |
| 10.00 | 0.089 | 0.142 | 0.215 | 0.324 | 0.422 |
| 11.98 | 0.087 | 0.150 | 0.222 | 0.314 | 0.428 |
| 13.97 | 0.088 | 0.145 | 0.232 | 0.318 | 0.388 |
| 16.01 | 0.086 | 0.144 | 0.224 | 0.337 | 0.464 |

The mean squared displacement of Au, in Å²:

| Time (ps) | 300 K | 475 K | 650 K | 825 K | 1000 K |
| --- | --- | --- | --- | --- | --- |
| 0.05 | 0.009 | 0.015 | 0.021 | 0.026 | 0.032 |
| 0.10 | 0.031 | 0.050 | 0.070 | 0.088 | 0.109 |
| 0.15 | 0.055 | 0.088 | 0.126 | 0.159 | 0.199 |
| 0.26 | 0.091 | 0.148 | 0.217 | 0.279 | 0.357 |
| 0.46 | 0.106 | 0.177 | 0.272 | 0.368 | 0.500 |
| 0.77 | 0.089 | 0.157 | 0.251 | 0.357 | 0.513 |
| 1.33 | 0.076 | 0.145 | 0.232 | 0.357 | 0.519 |
| 2.29 | 0.087 | 0.147 | 0.232 | 0.355 | 0.547 |
| 3.98 | 0.088 | 0.146 | 0.233 | 0.370 | 0.568 |
| 6.02 | 0.083 | 0.143 | 0.237 | 0.362 | 0.617 |
| 8.01 | 0.086 | 0.145 | 0.241 | 0.360 | 0.621 |
| 10.00 | 0.084 | 0.146 | 0.237 | 0.369 | 0.644 |
| 11.98 | 0.081 | 0.148 | 0.242 | 0.372 | 0.656 |
| 13.97 | 0.084 | 0.144 | 0.243 | 0.351 | 0.644 |
| 16.01 | 0.085 | 0.152 | 0.239 | 0.361 | 0.650 |

U is the variance of an atom's position along one direction, for the atoms that kept to one site, with their mean position over each picosecond within 1 Å of it, and B = 8π²U is the thermal factor that diffraction would measure. Their errors are from the scatter among copies of one site, and from how far the run was off its temperature, and are doubled, since the copies don't move independently. The counts and the furthest move compare an atom's mean position in the last picosecond with that in the first, so they leave out vibration and fast turning. D is a sixth of the slope of the mean squared displacement, between a tenth and four tenths of the run. It is resolved if it's over three times its error, from resampling the atoms, and ten atoms went beyond 2 Å, or if it's over twice its error and five went beyond 6 Å. The element then diffuses if two went beyond 6 Å, and otherwise D is an upper limit. Short of that, it changes place if any atom went beyond 2 Å, and strays if over a quarter of its atoms didn't keep to one site. Otherwise it vibrates, off its site if half its atoms ended over 0.5 Å from any.

| T (K) | Element | Atoms | Kept one site | Median from a site (Å) | U (Å²) | B (Å²) | Over 2 Å | Over 6 Å | Furthest (Å) | D (cm²/s) | Verdict |
| --- | --- | --- | --- | --- | --- | --- | --- | --- | --- | --- | --- |
| 300 | Zn | 72 | 72 | 0.04 | 0.0138 ± 0.0006 | 1.09 ± 0.05 | 0 | 0 | 0.3 | not resolved | vibrates |
| 300 | Ba | 24 | 24 | 0.04 | 0.0141 ± 0.0007 | 1.12 ± 0.05 | 0 | 0 | 0.2 | not resolved | vibrates |
| 300 | Au | 120 | 120 | 0.05 | 0.0138 ± 0.0006 | 1.09 ± 0.05 | 0 | 0 | 0.4 | not resolved | vibrates |
| 475 | Zn | 72 | 72 | 0.09 | 0.0248 ± 0.0011 | 1.96 ± 0.09 | 0 | 0 | 0.5 | not resolved | vibrates |
| 475 | Ba | 24 | 24 | 0.09 | 0.0242 ± 0.0012 | 1.91 ± 0.09 | 0 | 0 | 0.3 | not resolved | vibrates |
| 475 | Au | 120 | 120 | 0.10 | 0.0246 ± 0.0010 | 1.94 ± 0.08 | 0 | 0 | 0.4 | not resolved | vibrates |
| 650 | Zn | 72 | 72 | 0.10 | 0.0391 ± 0.0010 | 3.08 ± 0.08 | 0 | 0 | 0.8 | not resolved | vibrates |
| 650 | Ba | 24 | 24 | 0.14 | 0.0364 ± 0.0009 | 2.88 ± 0.07 | 0 | 0 | 0.5 | not resolved | vibrates |
| 650 | Au | 120 | 120 | 0.12 | 0.0390 ± 0.0008 | 3.08 ± 0.06 | 0 | 0 | 0.9 | not resolved | vibrates |
| 825 | Zn | 72 | 70 | 0.11 | 0.0604 ± 0.0021 | 4.77 ± 0.16 | 0 | 0 | 1.1 | not resolved | vibrates |
| 825 | Ba | 24 | 24 | 0.13 | 0.0531 ± 0.0019 | 4.19 ± 0.15 | 0 | 0 | 0.6 | not resolved | vibrates |
| 825 | Au | 120 | 116 | 0.13 | 0.0581 ± 0.0018 | 4.59 ± 0.14 | 0 | 0 | 0.9 | not resolved | vibrates |
| 1000 | Zn | 72 | 48 | 0.23 | 0.0749 ± 0.0018 | 5.92 ± 0.14 | 2 | 0 | 2.8 | not resolved | changes place |
| 1000 | Ba | 24 | 24 | 0.26 | 0.0695 ± 0.0021 | 5.48 ± 0.17 | 0 | 0 | 0.7 | not resolved | vibrates |
| 1000 | Au | 120 | 91 | 0.26 | 0.0784 ± 0.0016 | 6.19 ± 0.13 | 5 | 0 | 3.0 | not resolved | changes place |

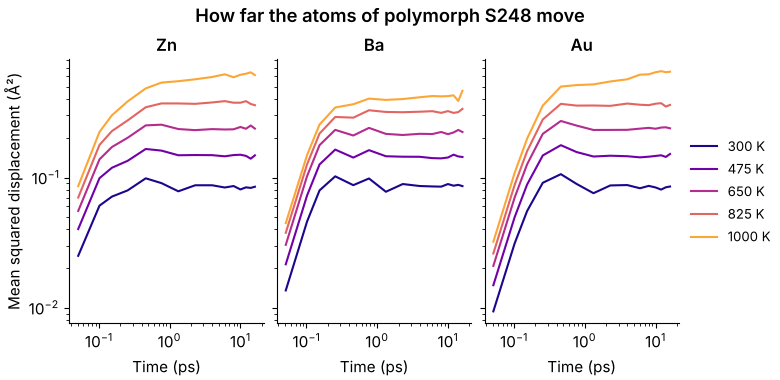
Each element's mean squared displacement against time in polymorph S248, with no defects put in. A level line is bounded motion, such as vibration or a group's turning, and one that keeps rising is hopping, diffusion or the sliding of layers or chains.

## Radial distributions

g(r) is the density of one element's atoms at a distance r from another's, over their mean density. It was gathered in the mean cell in steps of 0.05 Å, and is printed in steps of 0.1 Å from the first that isn't empty.

At 300 K:

| r (Å) | Zn–Zn | Zn–Ba | Zn–Au | Ba–Ba | Ba–Au | Au–Au |
| --- | --- | --- | --- | --- | --- | --- |
| 2.35 | 0.04 | 0 | 0.08 | 0 | 0 | 0 |
| 2.45 | 0.59 | 0 | 1.57 | 0 | 0 | 0 |
| 2.55 | 2.20 | 0 | 5.88 | 0 | 0 | 0.10 |
| 2.65 | 3.38 | 0 | 7.73 | 0 | 0 | 1.40 |
| 2.75 | 3.29 | 0 | 5.03 | 0 | 0 | 3.83 |
| 2.85 | 2.21 | 0 | 2.29 | 0 | 0 | 3.92 |
| 2.95 | 1.46 | 0 | 0.86 | 0 | 0.02 | 2.36 |
| 3.05 | 0.87 | 0 | 0.39 | 0 | 0.11 | 1.21 |
| 3.15 | 0.47 | 0.02 | 0.23 | 0 | 0.68 | 0.65 |
| 3.25 | 0.16 | 0.11 | 0.19 | 0 | 2.09 | 0.50 |
| 3.35 | 0.04 | 0.55 | 0.14 | 0 | 4.19 | 0.35 |
| 3.45 | 0.02 | 1.48 | 0.14 | 0 | 5.30 | 0.29 |
| 3.55 | 0.01 | 2.88 | 0.11 | 0 | 4.97 | 0.25 |
| 3.65 | 0.03 | 4.39 | 0.17 | 0 | 4.20 | 0.29 |
| 3.75 | 0.10 | 4.83 | 0.24 | 0 | 3.21 | 0.33 |
| 3.85 | 0.20 | 4.22 | 0.32 | 0 | 2.24 | 0.33 |
| 3.95 | 0.41 | 3.39 | 0.37 | 0 | 1.63 | 0.35 |
| 4.05 | 0.56 | 2.23 | 0.44 | 0 | 1.12 | 0.37 |
| 4.15 | 0.74 | 1.33 | 0.54 | 0 | 0.83 | 0.64 |
| 4.25 | 0.86 | 0.93 | 0.68 | 0 | 0.58 | 1.14 |
| 4.35 | 0.88 | 0.77 | 0.86 | 0 | 0.44 | 1.66 |
| 4.45 | 0.82 | 0.73 | 1.03 | 0 | 0.32 | 1.90 |
| 4.55 | 0.83 | 0.59 | 1.26 | 0 | 0.27 | 1.91 |
| 4.65 | 0.79 | 0.37 | 1.45 | 0 | 0.18 | 1.59 |
| 4.75 | 0.79 | 0.17 | 1.61 | 0 | 0.10 | 1.34 |
| 4.85 | 1.02 | 0.06 | 1.62 | 0.02 | 0.05 | 1.21 |
| 4.95 | 1.33 | 0.02 | 1.49 | 0.03 | 0.02 | 0.99 |
| 5.05 | 1.52 | 0.13 | 1.28 | 0.14 | 0.01 | 0.79 |
| 5.15 | 1.54 | 0.46 | 1.17 | 0.50 | 0.02 | 0.84 |
| 5.25 | 1.59 | 1.06 | 1.19 | 1.58 | 0.08 | 0.97 |
| 5.35 | 1.56 | 1.80 | 1.08 | 2.74 | 0.31 | 1.08 |
| 5.45 | 1.62 | 2.29 | 0.88 | 3.52 | 0.63 | 1.06 |
| 5.55 | 1.22 | 2.28 | 0.63 | 3.06 | 1.07 | 0.99 |
| 5.65 | 0.76 | 2.05 | 0.54 | 1.88 | 1.28 | 0.84 |
| 5.75 | 0.50 | 1.79 | 0.55 | 0.81 | 1.27 | 0.77 |
| 5.85 | 0.40 | 1.64 | 0.64 | 0.27 | 1.15 | 0.72 |
| 5.95 | 0.43 | 1.65 | 0.75 | 0.25 | 1.00 | 0.81 |

At 475 K:

| r (Å) | Zn–Zn | Zn–Ba | Zn–Au | Ba–Ba | Ba–Au | Au–Au |
| --- | --- | --- | --- | --- | --- | --- |
| 2.35 | 0.09 | 0 | 0.20 | 0 | 0 | 0 |
| 2.45 | 0.58 | 0 | 2.03 | 0 | 0 | 0.01 |
| 2.55 | 1.97 | 0 | 5.38 | 0 | 0 | 0.26 |
| 2.65 | 3.18 | 0 | 6.78 | 0 | 0 | 1.62 |
| 2.75 | 2.99 | 0 | 4.91 | 0 | 0 | 3.45 |
| 2.85 | 2.49 | 0 | 2.60 | 0 | 0.01 | 3.46 |
| 2.95 | 1.55 | 0 | 1.26 | 0 | 0.04 | 2.32 |
| 3.05 | 0.86 | 0 | 0.57 | 0 | 0.30 | 1.43 |
| 3.15 | 0.49 | 0.06 | 0.32 | 0 | 1.06 | 0.82 |
| 3.25 | 0.30 | 0.24 | 0.20 | 0 | 2.45 | 0.54 |
| 3.35 | 0.14 | 0.80 | 0.17 | 0 | 3.87 | 0.38 |
| 3.45 | 0.06 | 1.69 | 0.16 | 0 | 4.82 | 0.31 |
| 3.55 | 0.08 | 2.97 | 0.19 | 0 | 4.62 | 0.28 |
| 3.65 | 0.08 | 3.95 | 0.20 | 0 | 3.81 | 0.28 |
| 3.75 | 0.17 | 4.18 | 0.24 | 0 | 3.20 | 0.31 |
| 3.85 | 0.21 | 3.80 | 0.31 | 0 | 2.37 | 0.31 |
| 3.95 | 0.33 | 3.25 | 0.35 | 0 | 1.70 | 0.38 |
| 4.05 | 0.49 | 2.31 | 0.41 | 0 | 1.33 | 0.48 |
| 4.15 | 0.62 | 1.78 | 0.49 | 0 | 0.93 | 0.70 |
| 4.25 | 0.79 | 1.23 | 0.62 | 0 | 0.63 | 1.10 |
| 4.35 | 0.91 | 0.85 | 0.82 | 0 | 0.45 | 1.44 |
| 4.45 | 0.87 | 0.67 | 1.09 | 0 | 0.37 | 1.69 |
| 4.55 | 0.90 | 0.52 | 1.35 | 0 | 0.24 | 1.80 |
| 4.65 | 0.77 | 0.41 | 1.43 | 0 | 0.19 | 1.66 |
| 4.75 | 0.85 | 0.24 | 1.52 | 0.02 | 0.15 | 1.47 |
| 4.85 | 1.06 | 0.16 | 1.48 | 0.02 | 0.09 | 1.26 |
| 4.95 | 1.22 | 0.09 | 1.45 | 0.16 | 0.05 | 1.04 |
| 5.05 | 1.48 | 0.22 | 1.30 | 0.33 | 0.05 | 0.93 |
| 5.15 | 1.59 | 0.52 | 1.24 | 0.86 | 0.07 | 0.91 |
| 5.25 | 1.61 | 1.02 | 1.16 | 1.49 | 0.15 | 0.92 |
| 5.35 | 1.54 | 1.67 | 1.10 | 2.39 | 0.36 | 1.06 |
| 5.45 | 1.42 | 1.92 | 0.90 | 2.67 | 0.62 | 1.06 |
| 5.55 | 1.21 | 2.16 | 0.74 | 2.73 | 0.95 | 0.94 |
| 5.65 | 0.83 | 2.09 | 0.60 | 2.09 | 1.13 | 0.83 |
| 5.75 | 0.60 | 1.84 | 0.59 | 1.19 | 1.14 | 0.78 |
| 5.85 | 0.45 | 1.78 | 0.64 | 0.57 | 1.10 | 0.76 |
| 5.95 | 0.53 | 1.63 | 0.70 | 0.60 | 1.00 | 0.83 |

At 650 K:

| r (Å) | Zn–Zn | Zn–Ba | Zn–Au | Ba–Ba | Ba–Au | Au–Au |
| --- | --- | --- | --- | --- | --- | --- |
| 2.25 | 0.04 | 0 | 0.01 | 0 | 0 | 0 |
| 2.35 | 0.23 | 0 | 0.43 | 0 | 0 | 0 |
| 2.45 | 0.78 | 0 | 2.51 | 0 | 0 | 0.02 |
| 2.55 | 1.94 | 0 | 5.13 | 0 | 0 | 0.42 |
| 2.65 | 2.50 | 0 | 5.64 | 0 | 0 | 1.77 |
| 2.75 | 2.85 | 0 | 4.49 | 0 | 0 | 3.11 |
| 2.85 | 2.23 | 0 | 2.79 | 0 | 0.02 | 3.08 |
| 2.95 | 1.66 | 0.01 | 1.54 | 0 | 0.17 | 2.28 |
| 3.05 | 1.01 | 0.03 | 0.89 | 0 | 0.52 | 1.51 |
| 3.15 | 0.63 | 0.17 | 0.49 | 0 | 1.35 | 0.91 |
| 3.25 | 0.35 | 0.54 | 0.32 | 0 | 2.50 | 0.67 |
| 3.35 | 0.24 | 1.12 | 0.23 | 0 | 3.85 | 0.46 |
| 3.45 | 0.15 | 1.92 | 0.22 | 0 | 4.38 | 0.36 |
| 3.55 | 0.12 | 2.75 | 0.18 | 0 | 4.15 | 0.32 |
| 3.65 | 0.14 | 3.67 | 0.21 | 0 | 3.69 | 0.29 |
| 3.75 | 0.19 | 3.85 | 0.23 | 0 | 3.00 | 0.33 |
| 3.85 | 0.25 | 3.32 | 0.27 | 0 | 2.39 | 0.33 |
| 3.95 | 0.33 | 2.89 | 0.33 | 0 | 1.87 | 0.39 |
| 4.05 | 0.49 | 2.34 | 0.40 | 0 | 1.38 | 0.54 |
| 4.15 | 0.60 | 1.78 | 0.53 | 0 | 0.98 | 0.77 |
| 4.25 | 0.77 | 1.41 | 0.64 | 0 | 0.72 | 1.05 |
| 4.35 | 0.90 | 1.06 | 0.82 | 0 | 0.52 | 1.44 |
| 4.45 | 0.93 | 0.77 | 1.03 | 0 | 0.39 | 1.55 |
| 4.55 | 0.85 | 0.56 | 1.24 | 0.01 | 0.30 | 1.64 |
| 4.65 | 0.84 | 0.43 | 1.38 | 0.02 | 0.20 | 1.58 |
| 4.75 | 0.90 | 0.27 | 1.45 | 0 | 0.16 | 1.42 |
| 4.85 | 1.06 | 0.20 | 1.41 | 0.07 | 0.10 | 1.23 |
| 4.95 | 1.17 | 0.29 | 1.42 | 0.25 | 0.10 | 1.09 |
| 5.05 | 1.38 | 0.38 | 1.33 | 0.58 | 0.10 | 1.03 |
| 5.15 | 1.48 | 0.68 | 1.27 | 0.86 | 0.13 | 0.98 |
| 5.25 | 1.43 | 1.07 | 1.22 | 1.39 | 0.22 | 0.97 |
| 5.35 | 1.47 | 1.53 | 1.11 | 1.79 | 0.39 | 1.04 |
| 5.45 | 1.35 | 1.81 | 0.93 | 2.26 | 0.63 | 1.01 |
| 5.55 | 1.17 | 1.93 | 0.77 | 2.23 | 0.82 | 0.95 |
| 5.65 | 0.90 | 1.90 | 0.70 | 1.98 | 0.98 | 0.86 |
| 5.75 | 0.80 | 1.89 | 0.64 | 1.54 | 1.10 | 0.82 |
| 5.85 | 0.64 | 1.66 | 0.68 | 1.21 | 1.11 | 0.81 |
| 5.95 | 0.61 | 1.45 | 0.75 | 1.30 | 1.02 | 0.83 |

At 825 K:

| r (Å) | Zn–Zn | Zn–Ba | Zn–Au | Ba–Ba | Ba–Au | Au–Au |
| --- | --- | --- | --- | --- | --- | --- |
| 2.25 | 0.05 | 0 | 0.04 | 0 | 0 | 0 |
| 2.35 | 0.27 | 0 | 0.64 | 0 | 0 | 0 |
| 2.45 | 0.92 | 0 | 2.51 | 0 | 0 | 0.05 |
| 2.55 | 1.79 | 0 | 4.85 | 0 | 0 | 0.56 |
| 2.65 | 2.49 | 0 | 5.23 | 0 | 0 | 1.69 |
| 2.75 | 2.52 | 0 | 4.15 | 0 | 0 | 2.89 |
| 2.85 | 2.03 | 0 | 2.93 | 0 | 0.02 | 2.90 |
| 2.95 | 1.81 | 0.03 | 1.70 | 0 | 0.25 | 2.13 |
| 3.05 | 1.10 | 0.05 | 1.00 | 0 | 0.77 | 1.55 |
| 3.15 | 0.72 | 0.27 | 0.65 | 0 | 1.69 | 1.06 |
| 3.25 | 0.48 | 0.68 | 0.41 | 0 | 2.83 | 0.76 |
| 3.35 | 0.30 | 1.25 | 0.30 | 0 | 3.69 | 0.59 |
| 3.45 | 0.22 | 2.12 | 0.27 | 0 | 3.90 | 0.45 |
| 3.55 | 0.17 | 2.90 | 0.22 | 0 | 3.97 | 0.34 |
| 3.65 | 0.16 | 3.11 | 0.22 | 0 | 3.49 | 0.32 |
| 3.75 | 0.24 | 3.50 | 0.27 | 0 | 2.87 | 0.33 |
| 3.85 | 0.23 | 3.17 | 0.26 | 0 | 2.27 | 0.37 |
| 3.95 | 0.32 | 2.53 | 0.30 | 0 | 1.80 | 0.48 |
| 4.05 | 0.42 | 2.24 | 0.38 | 0 | 1.33 | 0.56 |
| 4.15 | 0.59 | 1.78 | 0.47 | 0 | 1.12 | 0.77 |
| 4.25 | 0.72 | 1.52 | 0.63 | 0 | 0.79 | 0.94 |
| 4.35 | 0.83 | 1.21 | 0.78 | 0 | 0.59 | 1.17 |
| 4.45 | 0.87 | 0.92 | 0.98 | 0 | 0.43 | 1.40 |
| 4.55 | 0.90 | 0.66 | 1.20 | 0.04 | 0.40 | 1.51 |
| 4.65 | 0.88 | 0.49 | 1.36 | 0.06 | 0.21 | 1.52 |
| 4.75 | 0.85 | 0.38 | 1.43 | 0.03 | 0.20 | 1.52 |
| 4.85 | 1.03 | 0.25 | 1.45 | 0.18 | 0.14 | 1.35 |
| 4.95 | 1.25 | 0.37 | 1.41 | 0.36 | 0.12 | 1.24 |
| 5.05 | 1.32 | 0.47 | 1.34 | 0.62 | 0.11 | 1.11 |
| 5.15 | 1.48 | 0.69 | 1.29 | 0.92 | 0.18 | 1.05 |
| 5.25 | 1.49 | 1.07 | 1.24 | 1.18 | 0.26 | 0.97 |
| 5.35 | 1.37 | 1.40 | 1.13 | 1.70 | 0.39 | 0.97 |
| 5.45 | 1.26 | 1.71 | 0.98 | 1.68 | 0.63 | 0.97 |
| 5.55 | 1.18 | 1.85 | 0.85 | 1.89 | 0.77 | 0.93 |
| 5.65 | 0.96 | 1.92 | 0.74 | 1.91 | 0.97 | 0.90 |
| 5.75 | 0.83 | 1.83 | 0.72 | 1.63 | 1.00 | 0.83 |
| 5.85 | 0.71 | 1.70 | 0.68 | 1.68 | 1.07 | 0.81 |
| 5.95 | 0.67 | 1.48 | 0.69 | 1.64 | 1.03 | 0.84 |

At 1000 K:

| r (Å) | Zn–Zn | Zn–Ba | Zn–Au | Ba–Ba | Ba–Au | Au–Au |
| --- | --- | --- | --- | --- | --- | --- |
| 2.15 | 0.01 | 0 | 0 | 0 | 0 | 0 |
| 2.25 | 0.13 | 0 | 0.08 | 0 | 0 | 0 |
| 2.35 | 0.43 | 0 | 0.85 | 0 | 0 | 0 |
| 2.45 | 0.97 | 0 | 2.67 | 0 | 0 | 0.10 |
| 2.55 | 1.78 | 0 | 4.45 | 0 | 0 | 0.68 |
| 2.65 | 2.08 | 0 | 4.67 | 0 | 0 | 1.80 |
| 2.75 | 2.22 | 0 | 3.79 | 0 | 0.01 | 2.65 |
| 2.85 | 1.93 | 0.02 | 2.80 | 0 | 0.12 | 2.56 |
| 2.95 | 1.70 | 0.06 | 1.83 | 0 | 0.37 | 2.11 |
| 3.05 | 1.19 | 0.20 | 1.23 | 0 | 1.05 | 1.60 |
| 3.15 | 0.71 | 0.42 | 0.77 | 0 | 2.02 | 1.14 |
| 3.25 | 0.65 | 0.91 | 0.61 | 0 | 2.89 | 0.79 |
| 3.35 | 0.50 | 1.45 | 0.44 | 0 | 3.48 | 0.65 |
| 3.45 | 0.36 | 2.19 | 0.32 | 0 | 3.59 | 0.53 |
| 3.55 | 0.29 | 2.70 | 0.29 | 0 | 3.63 | 0.44 |
| 3.65 | 0.26 | 3.03 | 0.25 | 0 | 3.23 | 0.39 |
| 3.75 | 0.23 | 3.02 | 0.26 | 0 | 2.81 | 0.37 |
| 3.85 | 0.28 | 2.83 | 0.28 | 0 | 2.20 | 0.41 |
| 3.95 | 0.36 | 2.48 | 0.31 | 0 | 1.77 | 0.51 |
| 4.05 | 0.40 | 2.31 | 0.38 | 0 | 1.40 | 0.60 |
| 4.15 | 0.57 | 1.85 | 0.50 | 0 | 1.02 | 0.76 |
| 4.25 | 0.68 | 1.54 | 0.61 | 0 | 0.87 | 0.95 |
| 4.35 | 0.77 | 1.20 | 0.75 | 0 | 0.66 | 1.10 |
| 4.45 | 0.83 | 0.88 | 0.94 | 0 | 0.49 | 1.29 |
| 4.55 | 0.88 | 0.70 | 1.12 | 0 | 0.42 | 1.36 |
| 4.65 | 0.99 | 0.53 | 1.27 | 0.06 | 0.30 | 1.46 |
| 4.75 | 0.99 | 0.43 | 1.32 | 0.06 | 0.22 | 1.44 |
| 4.85 | 1.08 | 0.43 | 1.38 | 0.20 | 0.19 | 1.37 |
| 4.95 | 1.20 | 0.47 | 1.39 | 0.35 | 0.20 | 1.24 |
| 5.05 | 1.38 | 0.60 | 1.35 | 0.51 | 0.19 | 1.21 |
| 5.15 | 1.35 | 0.78 | 1.33 | 0.91 | 0.24 | 1.08 |
| 5.25 | 1.33 | 1.08 | 1.27 | 1.20 | 0.33 | 1.04 |
| 5.35 | 1.25 | 1.27 | 1.14 | 1.36 | 0.45 | 1.00 |
| 5.45 | 1.31 | 1.52 | 1.05 | 1.58 | 0.62 | 0.96 |
| 5.55 | 1.16 | 1.75 | 0.90 | 1.78 | 0.74 | 0.91 |
| 5.65 | 0.99 | 1.79 | 0.82 | 1.98 | 0.85 | 0.85 |
| 5.75 | 0.87 | 1.69 | 0.76 | 1.96 | 0.97 | 0.85 |
| 5.85 | 0.84 | 1.62 | 0.73 | 1.74 | 1.03 | 0.83 |
| 5.95 | 0.80 | 1.43 | 0.75 | 1.99 | 1.07 | 0.86 |

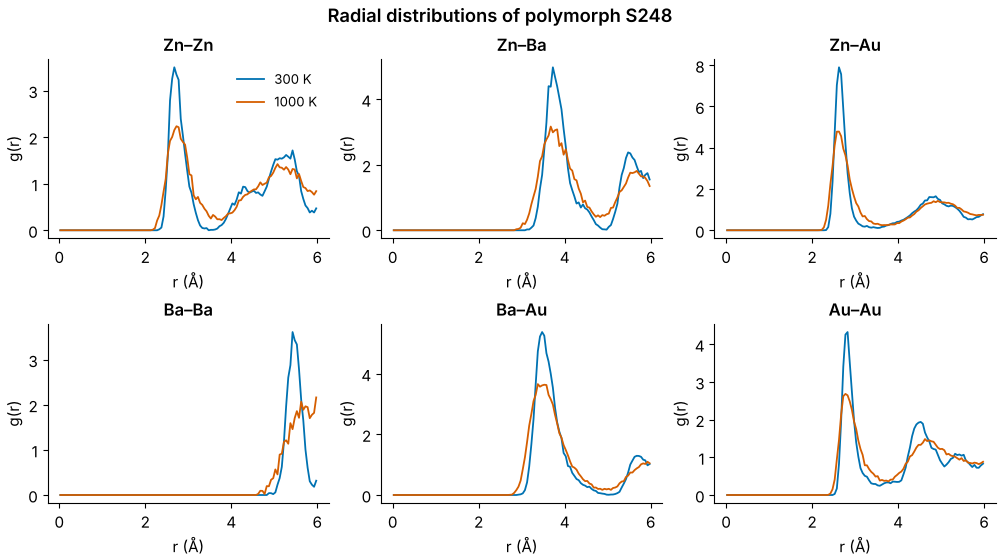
The radial distribution of each pair of elements in polymorph S248, at 300 and 1000 K.

The number of neighbours is the integral of 4πr²ρ g(r) out to the minimum after the first peak, on the finer steps. A peak under 0.8 doesn't count, and a pair is left out unless g(r), smoothed, then falls to under 1 and under 0.6 of the peak within the range gathered.

| T (K) | Pair | Peak (Å) | Height | Minimum (Å) | Of the second round the first | Of the first round the second |
| --- | --- | --- | --- | --- | --- | --- |
| 300 | Zn–Zn | 2.68 | 3.5 | 3.55 | 2.33 | 2.33 |
| 475 | Zn–Zn | 2.62 | 3.3 | 3.50 | 2.33 | 2.33 |
| 650 | Zn–Zn | 2.78 | 2.8 | 3.60 | 2.36 | 2.36 |
| 825 | Zn–Zn | 2.78 | 2.6 | 3.60 | 2.39 | 2.39 |
| 1000 | Zn–Zn | 2.73 | 2.2 | 3.75 | 2.52 | 2.52 |
| 300 | Zn–Ba | 3.73 | 5.0 | 4.95 | 3.00 | 9.00 |
| 475 | Zn–Ba | 3.68 | 4.2 | 4.95 | 3.00 | 8.99 |
| 650 | Zn–Ba | 3.78 | 3.9 | 4.90 | 2.96 | 8.89 |
| 825 | Zn–Ba | 3.78 | 3.5 | 4.90 | 2.95 | 8.85 |
| 1000 | Zn–Ba | 3.68 | 3.2 | 4.85 | 2.89 | 8.67 |
| 300 | Zn–Au | 2.62 | 7.9 | 3.55 | 6.17 | 3.70 |
| 475 | Zn–Au | 2.62 | 6.9 | 3.45 | 6.10 | 3.66 |
| 650 | Zn–Au | 2.62 | 5.8 | 3.60 | 6.26 | 3.76 |
| 825 | Zn–Au | 2.62 | 5.4 | 3.60 | 6.28 | 3.77 |
| 1000 | Zn–Au | 2.62 | 4.8 | 3.70 | 6.37 | 3.82 |
| 300 | Ba–Au | 3.48 | 5.4 | 5.05 | 14.99 | 3.00 |
| 475 | Ba–Au | 3.48 | 5.0 | 5.05 | 14.98 | 3.00 |
| 650 | Ba–Au | 3.48 | 4.5 | 4.95 | 14.84 | 2.97 |
| 825 | Ba–Au | 3.43 | 4.0 | 5.00 | 14.85 | 2.97 |
| 1000 | Ba–Au | 3.38 | 3.7 | 5.00 | 14.73 | 2.95 |
| 300 | Au–Au | 2.83 | 4.3 | 3.60 | 4.33 | 4.33 |
| 475 | Au–Au | 2.83 | 3.7 | 3.60 | 4.32 | 4.32 |
| 650 | Au–Au | 2.78 | 3.3 | 3.70 | 4.46 | 4.46 |
| 825 | Au–Au | 2.78 | 3.2 | 3.65 | 4.40 | 4.40 |
| 1000 | Au–Au | 2.78 | 2.7 | 3.75 | 4.60 | 4.60 |

## Vibrational spectra

Each element's spectrum is the power of the Fourier transform of its velocities, in overlapping windows of 4 ps, with the frequencies corrected for the time step. For comparison the 648 harmonic modes of the same box were found at 0 K by finite displacements, up to 7.2 THz, and none is imaginary beyond 0.3i THz. The difference between the two is from expansion and anharmonic motion.

The spectrum of Zn in 1/THz, smoothed by a Gaussian of σ = 0.15 THz, up to 8.1 THz and without the empty rows:

| THz | Harmonic | 300 K | 475 K | 650 K | 825 K | 1000 K |
| --- | --- | --- | --- | --- | --- | --- |
| 0.12 | 0.004 | 0.002 | 0.003 | 0.005 | 0.008 | 0.010 |
| 0.38 | 0.003 | 0.011 | 0.014 | 0.018 | 0.023 | 0.027 |
| 0.62 | 0.025 | 0.031 | 0.033 | 0.040 | 0.045 | 0.050 |
| 0.88 | 0.049 | 0.055 | 0.055 | 0.061 | 0.065 | 0.072 |
| 1.12 | 0.064 | 0.072 | 0.071 | 0.075 | 0.079 | 0.093 |
| 1.38 | 0.073 | 0.079 | 0.079 | 0.084 | 0.087 | 0.109 |
| 1.62 | 0.075 | 0.080 | 0.081 | 0.092 | 0.098 | 0.119 |
| 1.88 | 0.071 | 0.084 | 0.089 | 0.102 | 0.113 | 0.126 |
| 2.12 | 0.076 | 0.092 | 0.102 | 0.116 | 0.123 | 0.136 |
| 2.38 | 0.083 | 0.099 | 0.114 | 0.129 | 0.132 | 0.153 |
| 2.62 | 0.086 | 0.110 | 0.130 | 0.142 | 0.144 | 0.164 |
| 2.88 | 0.104 | 0.130 | 0.148 | 0.160 | 0.160 | 0.170 |
| 3.12 | 0.135 | 0.162 | 0.171 | 0.182 | 0.174 | 0.178 |
| 3.38 | 0.195 | 0.197 | 0.193 | 0.197 | 0.186 | 0.189 |
| 3.62 | 0.203 | 0.219 | 0.218 | 0.203 | 0.208 | 0.200 |
| 3.88 | 0.229 | 0.248 | 0.240 | 0.216 | 0.224 | 0.208 |
| 4.12 | 0.297 | 0.272 | 0.243 | 0.227 | 0.226 | 0.210 |
| 4.38 | 0.290 | 0.256 | 0.230 | 0.220 | 0.226 | 0.207 |
| 4.62 | 0.270 | 0.226 | 0.225 | 0.211 | 0.224 | 0.201 |
| 4.88 | 0.157 | 0.220 | 0.226 | 0.209 | 0.212 | 0.194 |
| 5.12 | 0.257 | 0.218 | 0.213 | 0.198 | 0.193 | 0.180 |
| 5.38 | 0.225 | 0.201 | 0.190 | 0.176 | 0.171 | 0.159 |
| 5.62 | 0.243 | 0.173 | 0.165 | 0.153 | 0.144 | 0.140 |
| 5.88 | 0.167 | 0.141 | 0.143 | 0.136 | 0.121 | 0.120 |
| 6.12 | 0.163 | 0.111 | 0.118 | 0.122 | 0.110 | 0.103 |
| 6.38 | 0.057 | 0.087 | 0.101 | 0.108 | 0.100 | 0.092 |
| 6.62 | 0.009 | 0.094 | 0.101 | 0.095 | 0.089 | 0.076 |
| 6.88 | 0.111 | 0.111 | 0.092 | 0.078 | 0.074 | 0.059 |
| 7.12 | 0.222 | 0.085 | 0.063 | 0.058 | 0.055 | 0.047 |
| 7.38 | 0.050 | 0.044 | 0.038 | 0.041 | 0.038 | 0.038 |
| 7.62 | 0.001 | 0.023 | 0.025 | 0.029 | 0.027 | 0.030 |
| 7.88 | 0.000 | 0.015 | 0.017 | 0.022 | 0.020 | 0.024 |
| 8.12 | 0.000 | 0.011 | 0.012 | 0.017 | 0.016 | 0.019 |

The spectrum of Ba in 1/THz, smoothed by a Gaussian of σ = 0.15 THz, up to 8.1 THz and without the empty rows:

| THz | Harmonic | 300 K | 475 K | 650 K | 825 K | 1000 K |
| --- | --- | --- | --- | --- | --- | --- |
| 0.12 | 0.008 | 0.004 | 0.007 | 0.009 | 0.013 | 0.013 |
| 0.38 | 0.008 | 0.025 | 0.029 | 0.032 | 0.041 | 0.041 |
| 0.62 | 0.062 | 0.068 | 0.067 | 0.071 | 0.082 | 0.086 |
| 0.88 | 0.121 | 0.104 | 0.106 | 0.105 | 0.121 | 0.128 |
| 1.12 | 0.128 | 0.125 | 0.136 | 0.132 | 0.152 | 0.161 |
| 1.38 | 0.133 | 0.160 | 0.173 | 0.172 | 0.195 | 0.202 |
| 1.62 | 0.173 | 0.227 | 0.240 | 0.243 | 0.273 | 0.261 |
| 1.88 | 0.316 | 0.366 | 0.355 | 0.361 | 0.378 | 0.325 |
| 2.12 | 0.544 | 0.523 | 0.485 | 0.499 | 0.456 | 0.392 |
| 2.38 | 0.676 | 0.587 | 0.560 | 0.572 | 0.474 | 0.452 |
| 2.62 | 0.681 | 0.580 | 0.559 | 0.544 | 0.459 | 0.460 |
| 2.88 | 0.562 | 0.503 | 0.472 | 0.436 | 0.410 | 0.413 |
| 3.12 | 0.335 | 0.328 | 0.326 | 0.304 | 0.317 | 0.335 |
| 3.38 | 0.118 | 0.163 | 0.189 | 0.190 | 0.212 | 0.246 |
| 3.62 | 0.042 | 0.082 | 0.102 | 0.112 | 0.134 | 0.162 |
| 3.88 | 0.022 | 0.050 | 0.063 | 0.069 | 0.089 | 0.100 |
| 4.12 | 0.022 | 0.034 | 0.042 | 0.046 | 0.060 | 0.065 |
| 4.38 | 0.013 | 0.023 | 0.028 | 0.031 | 0.041 | 0.044 |
| 4.62 | 0.010 | 0.014 | 0.018 | 0.020 | 0.027 | 0.030 |
| 4.88 | 0.005 | 0.009 | 0.012 | 0.014 | 0.017 | 0.022 |
| 5.12 | 0.005 | 0.006 | 0.009 | 0.009 | 0.012 | 0.015 |
| 5.38 | 0.004 | 0.004 | 0.005 | 0.006 | 0.008 | 0.011 |
| 5.62 | 0.002 | 0.002 | 0.003 | 0.004 | 0.005 | 0.007 |
| 5.88 | 0.001 | 0.001 | 0.002 | 0.003 | 0.004 | 0.005 |
| 6.12 | 0.000 | 0.001 | 0.001 | 0.002 | 0.003 | 0.003 |
| 6.38 | 0.000 | 0.001 | 0.001 | 0.001 | 0.002 | 0.003 |
| 6.62 | 0.000 | 0.000 | 0.001 | 0.001 | 0.001 | 0.002 |
| 6.88 | 0.000 | 0.000 | 0.001 | 0.001 | 0.001 | 0.001 |
| 7.12 | 0.000 | 0.000 | 0.000 | 0.001 | 0.001 | 0.001 |
| 7.38 | 0.000 | 0.000 | 0.000 | 0.000 | 0.000 | 0.001 |
| 7.62 | 0.000 | 0.000 | 0.000 | 0.000 | 0.000 | 0.001 |

The spectrum of Au in 1/THz, smoothed by a Gaussian of σ = 0.15 THz, up to 8.1 THz and without the empty rows:

| THz | Harmonic | 300 K | 475 K | 650 K | 825 K | 1000 K |
| --- | --- | --- | --- | --- | --- | --- |
| 0.12 | 0.012 | 0.006 | 0.011 | 0.016 | 0.024 | 0.032 |
| 0.38 | 0.012 | 0.039 | 0.049 | 0.063 | 0.079 | 0.094 |
| 0.62 | 0.091 | 0.117 | 0.129 | 0.151 | 0.171 | 0.193 |
| 0.88 | 0.204 | 0.216 | 0.231 | 0.256 | 0.274 | 0.295 |
| 1.12 | 0.294 | 0.323 | 0.337 | 0.347 | 0.364 | 0.377 |
| 1.38 | 0.385 | 0.404 | 0.406 | 0.407 | 0.416 | 0.414 |
| 1.62 | 0.425 | 0.411 | 0.403 | 0.407 | 0.408 | 0.387 |
| 1.88 | 0.373 | 0.363 | 0.362 | 0.352 | 0.353 | 0.329 |
| 2.12 | 0.323 | 0.313 | 0.309 | 0.295 | 0.287 | 0.275 |
| 2.38 | 0.270 | 0.261 | 0.254 | 0.251 | 0.238 | 0.236 |
| 2.62 | 0.214 | 0.219 | 0.217 | 0.219 | 0.204 | 0.204 |
| 2.88 | 0.208 | 0.205 | 0.194 | 0.190 | 0.177 | 0.175 |
| 3.12 | 0.186 | 0.182 | 0.172 | 0.162 | 0.155 | 0.149 |
| 3.38 | 0.166 | 0.159 | 0.149 | 0.141 | 0.132 | 0.126 |
| 3.62 | 0.148 | 0.136 | 0.128 | 0.121 | 0.113 | 0.107 |
| 3.88 | 0.114 | 0.113 | 0.110 | 0.101 | 0.095 | 0.092 |
| 4.12 | 0.111 | 0.098 | 0.093 | 0.086 | 0.079 | 0.081 |
| 4.38 | 0.104 | 0.080 | 0.077 | 0.071 | 0.069 | 0.068 |
| 4.62 | 0.074 | 0.062 | 0.065 | 0.060 | 0.061 | 0.058 |
| 4.88 | 0.034 | 0.053 | 0.056 | 0.053 | 0.053 | 0.051 |
| 5.12 | 0.053 | 0.048 | 0.049 | 0.046 | 0.045 | 0.044 |
| 5.38 | 0.046 | 0.042 | 0.041 | 0.038 | 0.038 | 0.037 |
| 5.62 | 0.044 | 0.034 | 0.033 | 0.031 | 0.030 | 0.030 |
| 5.88 | 0.029 | 0.027 | 0.027 | 0.026 | 0.024 | 0.024 |
| 6.12 | 0.027 | 0.020 | 0.021 | 0.022 | 0.020 | 0.020 |
| 6.38 | 0.009 | 0.013 | 0.015 | 0.018 | 0.017 | 0.017 |
| 6.62 | 0.001 | 0.011 | 0.013 | 0.014 | 0.014 | 0.013 |
| 6.88 | 0.009 | 0.012 | 0.011 | 0.011 | 0.011 | 0.010 |
| 7.12 | 0.018 | 0.009 | 0.008 | 0.008 | 0.008 | 0.008 |
| 7.38 | 0.004 | 0.005 | 0.005 | 0.006 | 0.006 | 0.006 |
| 7.62 | 0.000 | 0.003 | 0.003 | 0.004 | 0.005 | 0.005 |
| 7.88 | 0.000 | 0.002 | 0.003 | 0.003 | 0.003 | 0.004 |
| 8.12 | 0.000 | 0.001 | 0.002 | 0.003 | 0.003 | 0.003 |

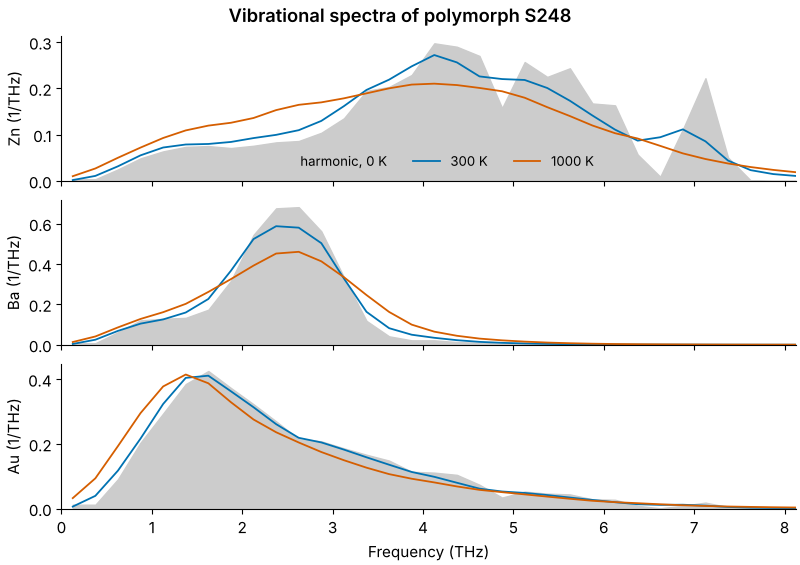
Each element's vibrational spectrum in polymorph S248, from its velocities at 300 and 1000 K, over the harmonic spectrum of the same box at 0 K (grey). Each curve has an area of 1.

Each element's mean frequency is the first moment of its spectrum before smoothing, from 0.2 THz to a quarter above the highest harmonic mode. Broad tails count in it, so it can rise while the peaks fall. The table has it in THz, with the error from the scatter between parts of the run, and its change from the harmonic one.

| Element | Harmonic | 300 K | 475 K | 650 K | 825 K | 1000 K |
| --- | --- | --- | --- | --- | --- | --- |
| Zn | 4.40 | 4.28 ± 0.01 (−2.9%) | 4.23 ± 0.01 (−4.0%) | 4.16 ± 0.02 (−5.5%) | 4.09 ± 0.01 (−7.1%) | 3.96 ± 0.02 (−10.0%) |
| Ba | 2.37 | 2.39 ± 0.02 (+0.9%) | 2.41 ± 0.02 (+1.7%) | 2.41 ± 0.01 (+1.8%) | 2.42 ± 0.01 (+1.9%) | 2.46 ± 0.02 (+4.0%) |
| Au | 2.48 | 2.43 ± 0.02 (−2.0%) | 2.40 ± 0.02 (−3.0%) | 2.35 ± 0.03 (−4.9%) | 2.30 ± 0.01 (−7.1%) | 2.27 ± 0.02 (−8.3%) |
